# Powder patterns and thermal motion: Mn3VSb3O13, polymorph F3

DFT here is VASP in r²SCAN+rVV10.

The nominal charges in Mn3VSb3O13 are Mn +2, V +5, Sb +5 and O -2.

The phonons here are calculated in the learned interatomic potential that was used for the structure search.

A powder pattern is how a laboratory would recognise the phase. The lines' places follow from the cell by Bragg's law, λ = 2d sin θ, and their strengths from the structure factor F = Σ f·exp(−2π² g·U·g)·exp(2πi g·r), summed over the atoms. Here g is the reciprocal vector of length 1/d, r an atom's place, U its tensor of mean square displacements, and f its scattering strength. For X-rays f starts at the atomic number and falls with sin θ/λ, and for neutrons it's a fixed length, which doesn't grow with the atomic number. Both come from standard tables for neutral, natural atoms. The wavelength is set to λ = 1.5406 Å (copper Kα₁) throughout.

Polymorph F3's values are those of ordering F3-1 (P1, 20 atoms) alone. It stands for 100% of the weight at 300 K, which is its own and that of any other orderings that weren't calculated and are assigned to it. It is periodic, so disorder among the sites isn't included.

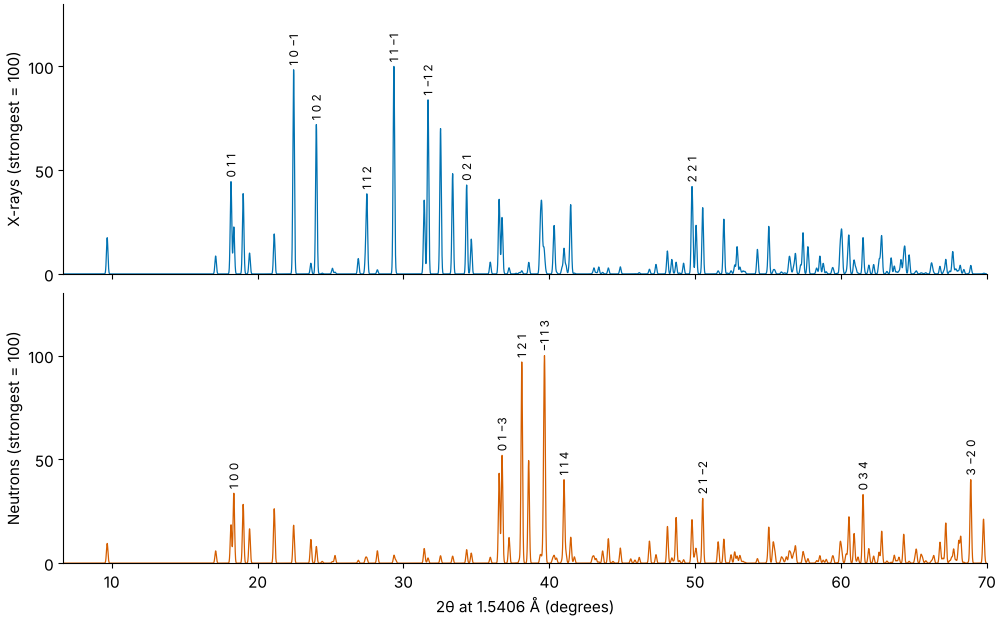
The calculated powder pattern of F3, for X-rays (top) and neutrons (bottom). Lines are given a full width of 0.12°, and some strong peaks are labelled, in the conventional cell of F3, by the reflection that adds the most at their top.

## Polymorph F3

DFT's static cell, in P1, has a = 4.913, b = 5.240 and c = 9.427 Å, with α = 79.8°, β = 78.3° and γ = 87.5°. The thermal strain comes from the learned potential's phonons in twelve strained cells. To first order it is the elastic compliance times Σ E·γ/V, where E is a mode's energy with its zero-point part, γ its Grüneisen tensor and V the volume. At 300 K that gives 0.29%, 0.33% and 0.30% along a, b and c. The cell then has a = 4.927, b = 5.257 and c = 9.455 Å, with α = 79.8°, β = 78.3° and γ = 87.6°, which is 0.9% larger in volume. The fractional coordinates are left as DFT's.

### Thermal motion

An atom of mass m has U = Σ E·e·e*/(m·ω²), averaged over the mesh's wave vectors and summed over the branches, where E is a mode's energy with its zero-point part and e the atom's part of its eigenvector. These come from the learned potential's harmonic phonons, on a mesh of 12×12×6. A finite mesh misses a little of the longest waves' motion. At 300 K the distinct sites have the following, in Å², with B = 8π²U for the mean.

| Element and Wyckoff letter | x | y | z | Least U | Middle | Greatest | Mean U | B |
| --- | --- | --- | --- | --- | --- | --- | --- | --- |
| O a | 0.6195 | 0.2198 | 0.0093 | 0.0043 | 0.0047 | 0.0070 | 0.0053 | 0.42 |
| O a | 0.4648 | 0.6648 | 0.1492 | 0.0037 | 0.0055 | 0.0099 | 0.0064 | 0.50 |
| O a | 0.6720 | 0.7685 | 0.8580 | 0.0038 | 0.0051 | 0.0095 | 0.0061 | 0.48 |
| O a | 0.6543 | 0.2665 | 0.6890 | 0.0041 | 0.0043 | 0.0094 | 0.0060 | 0.47 |
| O a | 0.3135 | 0.2263 | 0.2925 | 0.0041 | 0.0080 | 0.0096 | 0.0072 | 0.57 |
| O a | 0.7650 | 0.4062 | 0.3790 | 0.0038 | 0.0052 | 0.0062 | 0.0051 | 0.40 |
| O a | 0.2312 | 0.1841 | 0.5907 | 0.0043 | 0.0044 | 0.0099 | 0.0062 | 0.49 |
| O a | 0.2228 | 0.6297 | 0.7205 | 0.0037 | 0.0042 | 0.0105 | 0.0062 | 0.49 |
| O a | 0.8600 | 0.9867 | 0.2146 | 0.0048 | 0.0051 | 0.0085 | 0.0061 | 0.48 |
| O a | 0.1219 | 0.0440 | 0.8941 | 0.0036 | 0.0060 | 0.0091 | 0.0062 | 0.49 |
| O a | 0.9697 | 0.5398 | 0.0904 | 0.0043 | 0.0050 | 0.0055 | 0.0049 | 0.39 |
| O a | 0.6678 | 0.8173 | 0.5627 | 0.0036 | 0.0042 | 0.0103 | 0.0061 | 0.48 |
| O a | 0.2134 | 0.6900 | 0.4264 | 0.0039 | 0.0055 | 0.0101 | 0.0065 | 0.51 |
| V a | 0.6370 | 0.3005 | 0.1980 | 0.0033 | 0.0036 | 0.0044 | 0.0038 | 0.30 |
| Mn a | 0.0043 | 0.0413 | 0.4521 | 0.0039 | 0.0063 | 0.0106 | 0.0069 | 0.55 |
| Mn a | 0.1094 | 0.6037 | 0.2593 | 0.0033 | 0.0039 | 0.0066 | 0.0046 | 0.37 |
| Mn a | 0.8835 | 0.4083 | 0.8228 | 0.0038 | 0.0072 | 0.0076 | 0.0062 | 0.49 |
| Sb a | 0.7824 | 0.8725 | 0.0330 | 0.0028 | 0.0033 | 0.0039 | 0.0033 | 0.26 |
| Sb a | 0.4689 | 0.5054 | 0.5424 | 0.0029 | 0.0030 | 0.0034 | 0.0031 | 0.25 |
| Sb a | 0.4148 | 0.9460 | 0.7372 | 0.0029 | 0.0030 | 0.0035 | 0.0031 | 0.25 |

| T (K) | Mean U of O | Mean U of V | Mean U of Mn | Mean U of Sb |
| --- | --- | --- | --- | --- |
| 0 | 0.0029 | 0.0013 | 0.0018 | 0.0008 |
| 100 | 0.0034 | 0.0018 | 0.0025 | 0.0013 |
| 200 | 0.0046 | 0.0027 | 0.0041 | 0.0022 |
| 300 | 0.0060 | 0.0038 | 0.0059 | 0.0032 |
| 400 | 0.0076 | 0.0049 | 0.0078 | 0.0042 |
| 600 | 0.0109 | 0.0072 | 0.0115 | 0.0062 |
| 900 | 0.0160 | 0.0106 | 0.0171 | 0.0093 |

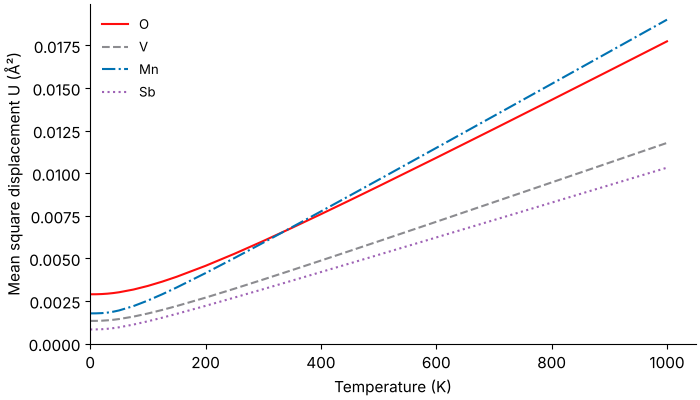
The harmonic mean square displacement along one direction in F3, averaged over directions and over each element's atoms. What remains at 0 K is zero-point motion.

### The strongest X-ray line, worked through

For 1 0 −1, d = 3.9531 Å, so 2θ = 22.47° and sin θ/λ = 0.1265 per Å. Each element's sum is over its atoms in the calculated cell of 20, and holds their phases and thermal factors.

| Element | f (electrons) | Sum, real part | Imaginary part |
| --- | --- | --- | --- |
| O | 6.85 | 0.073 | −1.675 |
| V | 19.49 | −0.923 | 0.372 |
| Mn | 21.62 | 0.567 | −0.755 |
| Sb | 45.57 | 0.450 | −2.334 |

Adding f times each sum gives |F| = 127.8 electrons. The line's strength is |F|² times the number of equivalent reflections, 2, times the Lorentz and polarisation factor (1 + cos²2θ)/(sin²θ·cos θ) = 49.8. Neutrons have the same form without the factor 1 + cos²2θ.

### Lines

From 2θ = 3.1° to 70°, 183 distinct reflections reach 1% of the strongest for X-rays or for neutrons. These are the 150 strongest. Reflections that overlap are listed apart.

| h k l | d (Å) | 2θ (°) | Equivalents | X-ray F (electrons) | X-ray strength (strongest = 100) | Neutron F (fm) | Neutron strength (strongest = 100) |
| --- | --- | --- | --- | --- | --- | --- | --- |
| 0 0 1 | 9.1195 | 9.69 | 2 | 22.8 | 17.7 | 6.3 | 9.8 |
| 0 1 0 | 5.1731 | 17.13 | 2 | 28.6 | 8.8 | 8.8 | 6.1 |
| 0 1 1 | 4.8759 | 18.18 | 2 | 69.0 | 45.2 | 16.4 | 19.0 |
| 1 0 0 | 4.8248 | 18.37 | 2 | 49.8 | 23.0 | 22.4 | 34.7 |
| 1 0 1 | 4.6639 | 19.01 | 2 | 67.4 | 39.3 | 21.2 | 29.2 |
| 0 0 2 | 4.5598 | 19.45 | 2 | 35.2 | 10.2 | 16.6 | 17.1 |
| 0 1 −1 | 4.1988 | 21.14 | 2 | 53.1 | 19.6 | 22.7 | 27.1 |
| 1 0 −1 | 3.9531 | 22.47 | 2 | 127.8 | 100.0 | 20.1 | 18.8 |
| 0 1 2 | 3.7581 | 23.66 | 2 | 30.9 | 5.2 | 16.7 | 11.8 |
| 1 0 2 | 3.7003 | 24.03 | 2 | 117.2 | 73.1 | 14.2 | 8.3 |
| 1 1 0 | 3.5405 | 25.13 | 2 | 24.0 | 2.8 | 4.5 | 0.8 |
| 1 −1 0 | 3.5163 | 25.31 | 2 | 13.7 | 0.9 | 10.1 | 3.8 |
| 1 −1 1 | 3.3109 | 26.91 | 2 | 42.4 | 7.5 | 6.6 | 1.4 |
| −1 1 1 | 3.2516 | 27.41 | 2 | 47.2 | 9.0 | 8.6 | 2.4 |
| 1 1 2 | 3.2412 | 27.50 | 2 | 96.4 | 37.2 | 8.3 | 2.2 |
| 0 1 −2 | 3.1603 | 28.22 | 2 | 23.2 | 2.0 | 14.3 | 6.1 |
| 1 1 −1 | 3.0409 | 29.35 | 2 | 167.2 | 97.4 | 5.9 | 1.0 |
| 0 0 3 | 3.0398 | 29.36 | 2 | 35.3 | 4.3 | 10.2 | 2.9 |
| 0 1 3 | 2.8445 | 31.42 | 2 | 108.4 | 35.4 | 16.8 | 7.0 |
| 1 −1 2 | 2.8215 | 31.69 | 2 | 169.9 | 85.3 | 10.3 | 2.6 |
| −1 1 2 | 2.7489 | 32.55 | 2 | 159.7 | 71.2 | 12.6 | 3.7 |
| 1 1 3 | 2.6825 | 33.38 | 2 | 136.3 | 49.1 | 12.6 | 3.5 |
| 0 2 1 | 2.6097 | 34.34 | 2 | 132.4 | 43.5 | 17.9 | 6.7 |
| 0 2 0 | 2.5865 | 34.65 | 2 | 83.6 | 17.0 | 15.6 | 5.0 |
| 1 1 −2 | 2.4957 | 35.96 | 2 | 50.7 | 5.8 | 12.4 | 2.9 |
| 2 0 1 | 2.4556 | 36.56 | 2 | 129.9 | 36.5 | 48.9 | 44.6 |
| 0 1 −3 | 2.4428 | 36.76 | 2 | 112.8 | 27.2 | 53.7 | 53.1 |
| 2 0 0 | 2.4124 | 37.24 | 2 | 38.0 | 3.0 | 26.6 | 12.8 |
| 1 2 1 | 2.3591 | 38.12 | 2 | 28.0 | 1.6 | 76.1 | 100.0 |
| 2 0 2 | 2.3319 | 38.58 | 2 | 7.0 | 0.1 | 35.3 | 21.1 |
| 1 −1 3 | 2.3309 | 38.60 | 2 | 53.9 | 5.6 | 42.7 | 30.8 |
| 1 2 0 | 2.2862 | 39.38 | 2 | 107.7 | 21.3 | 14.9 | 3.6 |
| 1 2 2 | 2.2817 | 39.46 | 2 | 89.2 | 14.5 | 10.3 | 1.7 |
| 0 0 4 | 2.2799 | 39.49 | 2 | 101.8 | 18.9 | 6.7 | 0.7 |
| 1 −2 0 | 2.2731 | 39.62 | 2 | 73.8 | 9.9 | 39.6 | 25.3 |
| −1 1 3 | 2.2696 | 39.68 | 2 | 52.4 | 5.0 | 74.8 | 89.9 |
| −1 2 1 | 2.2366 | 40.29 | 2 | 67.6 | 8.0 | 7.8 | 1.0 |
| 0 1 4 | 2.2336 | 40.35 | 2 | 103.4 | 18.6 | 14.1 | 3.1 |
| 2 0 −1 | 2.2256 | 40.50 | 2 | 21.3 | 0.8 | 12.7 | 2.5 |
| 2 1 2 | 2.2060 | 40.88 | 2 | 42.0 | 3.0 | 9.4 | 1.3 |
| 1 1 4 | 2.1990 | 41.01 | 2 | 85.8 | 12.4 | 52.2 | 41.3 |
| 2 1 0 | 2.1921 | 41.15 | 2 | 50.3 | 4.2 | 17.7 | 4.7 |
| 2 −1 0 | 2.1806 | 41.37 | 2 | 44.3 | 3.2 | 6.2 | 0.6 |
| 1 −2 1 | 2.1759 | 41.47 | 2 | 136.9 | 30.7 | 26.8 | 10.7 |
| 2 −1 1 | 2.1737 | 41.51 | 2 | 48.0 | 3.8 | 14.0 | 2.9 |
| 0 2 3 | 2.1632 | 41.72 | 2 | 16.2 | 0.4 | 14.6 | 3.1 |
| 2 0 3 | 2.1035 | 42.96 | 2 | 13.2 | 0.3 | 13.7 | 2.6 |
| 1 2 −1 | 2.0988 | 43.06 | 2 | 43.9 | 2.9 | 12.8 | 2.3 |
| 1 2 3 | 2.0918 | 43.21 | 2 | 21.3 | 0.7 | 12.8 | 2.3 |
| −1 2 2 | 2.0837 | 43.39 | 2 | 48.0 | 3.4 | 6.8 | 0.6 |
| −2 1 1 | 2.0716 | 43.66 | 2 | 22.8 | 0.8 | 21.2 | 6.1 |
| 1 1 −3 | 2.0541 | 44.05 | 2 | 28.0 | 1.1 | 18.5 | 4.6 |
| 2 −1 2 | 2.0540 | 44.05 | 2 | 35.6 | 1.8 | 23.8 | 7.6 |
| 2 1 −1 | 2.0184 | 44.87 | 2 | 50.4 | 3.5 | 24.1 | 7.5 |
| 1 −2 2 | 1.9884 | 45.59 | 2 | 2.0 | 0.0 | 13.0 | 2.1 |
| 0 1 −4 | 1.9646 | 46.17 | 2 | 22.1 | 0.6 | 15.2 | 2.9 |
| 1 −1 4 | 1.9369 | 46.87 | 2 | 43.2 | 2.3 | 30.2 | 10.9 |
| 1 0 −4 | 1.9196 | 47.32 | 2 | 61.9 | 4.7 | 18.9 | 4.2 |
| −2 1 2 | 1.8906 | 48.09 | 2 | 66.5 | 5.2 | 17.8 | 3.6 |
| −1 1 4 | 1.8899 | 48.11 | 2 | 72.9 | 6.2 | 35.9 | 14.8 |
| 0 2 4 | 1.8791 | 48.40 | 2 | 78.4 | 7.1 | 15.1 | 2.6 |
| 2 −1 3 | 1.8684 | 48.70 | 2 | 69.8 | 5.6 | 42.6 | 20.4 |
| 1 2 −2 | 1.8674 | 48.72 | 2 | 14.2 | 0.2 | 15.2 | 2.6 |
| 2 0 4 | 1.8501 | 49.21 | 2 | 68.7 | 5.3 | 12.5 | 1.7 |
| 2 2 1 | 1.8305 | 49.77 | 2 | 137.5 | 20.5 | 32.1 | 11.2 |
| 1 0 5 | 1.8303 | 49.78 | 2 | 86.1 | 8.0 | 10.7 | 1.2 |
| 1 1 5 | 1.8298 | 49.79 | 2 | 70.6 | 5.4 | 27.0 | 7.9 |
| 2 1 4 | 1.8285 | 49.83 | 2 | 113.2 | 13.9 | 15.5 | 2.6 |
| 0 0 5 | 1.8239 | 49.96 | 2 | 15.8 | 0.3 | 15.1 | 2.4 |
| 0 2 −3 | 1.8207 | 50.06 | 2 | 86.7 | 8.0 | 13.6 | 2.0 |
| 2 2 2 | 1.8202 | 50.07 | 2 | 116.8 | 14.6 | 19.2 | 4.0 |
| 2 1 −2 | 1.8051 | 50.52 | 2 | 175.9 | 32.4 | 55.2 | 32.2 |
| 1 −2 3 | 1.7713 | 51.55 | 2 | 18.0 | 0.3 | 15.1 | 2.3 |
| 2 2 0 | 1.7703 | 51.59 | 2 | 35.3 | 1.2 | 29.1 | 8.7 |
| 2 −2 0 | 1.7581 | 51.97 | 2 | 165.1 | 26.8 | 34.4 | 11.9 |
| 2 2 3 | 1.7427 | 52.47 | 2 | 40.0 | 1.5 | 20.5 | 4.2 |
| 2 −2 1 | 1.7351 | 52.71 | 2 | 67.4 | 4.3 | 23.8 | 5.6 |
| 2 0 −3 | 1.7300 | 52.88 | 2 | 118.7 | 13.3 | 18.9 | 3.5 |
| 0 3 0 | 1.7244 | 53.07 | 2 | 59.2 | 3.3 | 19.6 | 3.7 |
| −2 1 3 | 1.6889 | 54.27 | 2 | 116.2 | 12.0 | 15.5 | 2.3 |
| 2 −1 4 | 1.6668 | 55.05 | 2 | 164.0 | 23.2 | 44.0 | 17.8 |
| −1 2 4 | 1.6590 | 55.33 | 2 | 4.0 | 0.0 | 23.0 | 4.8 |
| 2 2 −1 | 1.6579 | 55.37 | 2 | 30.7 | 0.8 | 23.0 | 4.8 |
| 2 −2 2 | 1.6555 | 55.46 | 2 | 44.2 | 1.7 | 24.7 | 5.5 |
| 0 3 −1 | 1.6433 | 55.91 | 2 | 32.5 | 0.9 | 16.7 | 2.5 |
| 3 0 1 | 1.6404 | 56.01 | 2 | 14.8 | 0.2 | 15.0 | 2.0 |
| 0 1 −5 | 1.6338 | 56.26 | 2 | 11.3 | 0.1 | 18.5 | 3.0 |
| 0 2 5 | 1.6291 | 56.44 | 2 | 83.4 | 5.7 | 22.6 | 4.5 |
| 1 3 0 | 1.6273 | 56.50 | 2 | 77.8 | 4.9 | 17.2 | 2.6 |
| −2 2 2 | 1.6258 | 56.56 | 2 | 36.1 | 1.1 | 14.9 | 2.0 |
| 2 2 4 | 1.6206 | 56.76 | 2 | 38.2 | 1.2 | 19.1 | 3.2 |
| 2 1 5 | 1.6181 | 56.86 | 2 | 68.0 | 3.7 | 17.5 | 2.7 |
| 2 0 5 | 1.6172 | 56.89 | 2 | 90.7 | 6.6 | 26.4 | 6.1 |
| 3 0 0 | 1.6083 | 57.24 | 2 | 73.7 | 4.3 | 1.4 | 0.0 |
| 1 0 −5 | 1.6041 | 57.40 | 2 | 160.2 | 20.1 | 25.1 | 5.4 |
| −1 1 5 | 1.6015 | 57.50 | 2 | 14.8 | 0.2 | 16.5 | 2.3 |
| 1 3 3 | 1.5955 | 57.74 | 2 | 124.2 | 11.9 | 15.4 | 2.0 |
| −1 3 2 | 1.5751 | 58.55 | 2 | 107.7 | 8.7 | 21.0 | 3.7 |
| 1 −3 1 | 1.5695 | 58.78 | 2 | 83.6 | 5.2 | 13.4 | 1.5 |
| 3 0 3 | 1.5546 | 59.40 | 2 | 53.4 | 2.1 | 16.0 | 2.1 |
| 1 1 6 | 1.5530 | 59.47 | 2 | 50.4 | 1.8 | 17.6 | 2.5 |
| 1 3 −1 | 1.5419 | 59.95 | 2 | 130.5 | 12.1 | 33.6 | 9.1 |
| 2 −2 3 | 1.5400 | 60.03 | 2 | 25.2 | 0.5 | 17.6 | 2.5 |
| 1 0 6 | 1.5398 | 60.03 | 2 | 133.9 | 12.7 | 18.1 | 2.6 |
| 3 1 0 | 1.5388 | 60.08 | 2 | 113.2 | 9.1 | 14.4 | 1.7 |
| 3 0 −1 | 1.5327 | 60.34 | 2 | 20.9 | 0.3 | 16.6 | 2.2 |
| 3 1 3 | 1.5295 | 60.48 | 2 | 108.4 | 8.2 | 21.9 | 3.8 |
| 0 3 −2 | 1.5278 | 60.55 | 2 | 148.3 | 15.3 | 52.1 | 21.5 |
| 0 0 6 | 1.5199 | 60.90 | 2 | 85.1 | 5.0 | 41.5 | 13.6 |
| 3 −1 2 | 1.5173 | 61.02 | 2 | 66.2 | 3.0 | 9.9 | 0.8 |
| 2 0 −4 | 1.5139 | 61.17 | 2 | 25.3 | 0.4 | 19.7 | 3.0 |
| 0 3 4 | 1.5063 | 61.51 | 2 | 161.4 | 17.5 | 66.3 | 34.1 |
| −2 1 4 | 1.4983 | 61.88 | 2 | 38.4 | 1.0 | 18.4 | 2.6 |
| 1 3 4 | 1.4974 | 61.92 | 2 | 73.7 | 3.6 | 26.1 | 5.2 |
| −1 3 3 | 1.4904 | 62.24 | 2 | 83.8 | 4.6 | 21.5 | 3.5 |
| 1 −3 2 | 1.4825 | 62.61 | 2 | 99.5 | 6.4 | 26.6 | 5.4 |
| 2 2 5 | 1.4804 | 62.71 | 2 | 88.7 | 5.1 | 7.3 | 0.4 |
| −3 1 1 | 1.4787 | 62.79 | 2 | 159.7 | 16.4 | 39.2 | 11.5 |
| 2 −1 5 | 1.4785 | 62.80 | 2 | 37.3 | 0.9 | 23.8 | 4.3 |
| −1 2 5 | 1.4651 | 63.44 | 2 | 111.9 | 7.9 | 7.9 | 0.5 |
| 3 1 −1 | 1.4606 | 63.66 | 2 | 78.7 | 3.9 | 23.1 | 3.9 |
| 2 3 2 | 1.4542 | 63.97 | 2 | 46.0 | 1.3 | 20.1 | 2.9 |
| 3 −1 3 | 1.4513 | 64.11 | 2 | 106.8 | 7.0 | 2.9 | 0.1 |
| 3 1 4 | 1.4475 | 64.30 | 2 | 105.8 | 6.8 | 42.8 | 13.3 |
| 1 2 −4 | 1.4458 | 64.39 | 2 | 135.7 | 11.2 | 5.3 | 0.2 |
| 1 2 6 | 1.4401 | 64.67 | 2 | 124.6 | 9.3 | 11.3 | 0.9 |
| 1 3 −2 | 1.4319 | 65.09 | 2 | 30.1 | 0.5 | 19.8 | 2.8 |
| 3 0 −2 | 1.4304 | 65.17 | 2 | 21.6 | 0.3 | 19.5 | 2.7 |
| 2 1 6 | 1.4302 | 65.18 | 2 | 42.6 | 1.1 | 21.9 | 3.4 |
| 2 3 3 | 1.4242 | 65.49 | 2 | 29.8 | 0.5 | 23.8 | 4.0 |
| 0 2 6 | 1.4222 | 65.59 | 2 | 20.6 | 0.2 | 18.9 | 2.5 |
| 2 −2 4 | 1.4107 | 66.19 | 2 | 79.6 | 3.6 | 9.7 | 0.7 |
| 2 3 0 | 1.4074 | 66.37 | 2 | 27.9 | 0.4 | 22.6 | 3.5 |
| 0 3 −3 | 1.3996 | 66.79 | 2 | 80.8 | 3.7 | 37.7 | 9.8 |
| −3 1 2 | 1.3960 | 66.98 | 2 | 4.8 | 0.0 | 17.6 | 2.1 |
| 3 2 3 | 1.3922 | 67.19 | 2 | 112.9 | 7.1 | 54.0 | 19.9 |
| −1 3 4 | 1.3849 | 67.59 | 2 | 42.7 | 1.0 | 20.5 | 2.8 |
| 1 −2 5 | 1.3836 | 67.66 | 2 | 135.5 | 10.0 | 2.0 | 0.0 |
| 1 3 5 | 1.3825 | 67.72 | 2 | 33.9 | 0.6 | 27.5 | 5.1 |
| 2 2 −3 | 1.3797 | 67.88 | 2 | 66.0 | 2.4 | 14.8 | 1.5 |
| 2 −3 1 | 1.3769 | 68.03 | 2 | 42.4 | 1.0 | 16.9 | 1.9 |
| 1 −3 3 | 1.3761 | 68.08 | 2 | 17.3 | 0.2 | 37.8 | 9.6 |
| −2 2 4 | 1.3745 | 68.17 | 2 | 84.5 | 3.8 | 5.7 | 0.2 |
| 1 0 −6 | 1.3737 | 68.21 | 2 | 29.7 | 0.5 | 43.9 | 12.9 |
| 3 2 0 | 1.3700 | 68.42 | 2 | 63.8 | 2.2 | 8.4 | 0.5 |
| 3 −2 1 | 1.3620 | 68.88 | 2 | 16.4 | 0.1 | 36.9 | 9.0 |
| 3 1 −2 | 1.3619 | 68.89 | 2 | 35.4 | 0.7 | 34.3 | 7.7 |
| 3 −2 0 | 1.3616 | 68.91 | 2 | 76.9 | 3.1 | 60.9 | 24.5 |
| 3 1 5 | 1.3470 | 69.76 | 2 | 16.4 | 0.1 | 46.3 | 13.9 |
| −2 3 2 | 1.3464 | 69.79 | 2 | 13.8 | 0.1 | 37.0 | 8.9 |

## Limits

Texture, absorption, anomalous scattering and diffuse scattering are left out. Each ordering is periodic, so lines that come only from its order would be weaker, broader or absent in a disordered sample. The neutron pattern is the nuclei's alone, with no magnetic lines. No separate long-range electric term is added to the phonons, so the splitting of longitudinal from transverse optical modes is missing at Γ and rough near it. Fluorescence from Mn would raise the background at this wavelength (copper Kα₁).
